# The electronic properties of each polymorph of Cs2KZn6H12Au3N6O30

The nominal charges in Cs2KZn6H12Au3N6O30 are Cs +1, K +1, Zn +2, H +1, Au +1, N +5 and O -2. A search with a learned interatomic potential found its low states, of which a few were chosen to stand for the rest. The states were relaxed in DFT (VASP 6.6.1, r²SCAN+rVV10, PAW, a cutoff of 600 eV, no spin-orbit coupling and no U), keeping their symmetry. They were picked by the potential's energies, as the lowest states of the close polymorphs and of some unlike ones, with samples of the orderings, so some low states are left out. The relaxations used a coarser k-mesh than the final energies and bands. A structure is given by its space group, its conventional cell in Å and degrees, and one atom of each site, with its Wyckoff position and fractional coordinates. Wave vectors and meshes refer to the primitive cell that was calculated, which isn't always the one printed. An atom's neighbours are those within 1.2 times the distance of its nearest, with each distance scaled by the two atoms' covalent radii, and any within the sum of those radii.

The states, with their space group (at a looser tolerance than in the listed structures), their energy in meV per atom above the lowest in DFT and in the learned potential, their volume in Å³/atom, and their r²SCAN+rVV10 gap in eV:
F1-1 (one ordering of polymorph F1), P1: 0.0, 0.0, 12.66, 2.46 (5.41 in the hybrid)
S23 (an ordered state), P1: +1.1, +2.9, 12.56, 3.04 (6.01 in the hybrid)
F2-1 (one ordering of polymorph F2), P1: +1.3, +1.6, 12.46, 3.00 (6.03 in the hybrid), not fully relaxed
F1-2 (an ordering of polymorph F1), P1: +1.4, +2.1, 12.45, 2.37 (5.32 in the hybrid), not fully relaxed
S26 (an ordered state), P1: +1.4, +3.0, 12.52, 3.29 (6.30 in the hybrid)
S22 (an ordered state), P1: +1.7, +2.8, 12.40, 2.18 (5.22 in the hybrid)
S16 (an ordered state), P1: +2.0, +2.3, 12.39, 2.78 (5.87 in the hybrid)
F2-2 (an ordering of polymorph F2), P1: +2.1, +3.0, 12.38, 3.05 (6.07 in the hybrid)
F3-1 (one ordering of polymorph F3), P1: +2.2, +1.7, 12.58, 2.80 (5.82 in the hybrid)
S34 (an ordered state), P1: +2.3, +3.3, 12.53, 3.24 (6.28 in the hybrid)
S113 (an ordered state), P1: +10.0, +7.2, 12.92, 2.62 (5.55 in the hybrid), not fully relaxed
S159 (an ordered state), P1: +11.6, +8.6, 13.13, 2.65 (5.62 in the hybrid)
S184 (an ordered state of polymorph S159), P1: +11.6, +9.3, 13.13, 2.65 (5.61 in the hybrid)
S142 (an ordered state), P1: +12.2, +8.3, 13.27, 2.82 (5.80 in the hybrid)
S218 (an ordered state), P1: +13.9, +9.9, 13.31, 3.19 (6.09 in the hybrid)
F1-SQS (a special quasirandom structure of polymorph F1), P1: +61.9, +61.6, 13.07, 2.59 (5.82 in the hybrid)
The hybrid's share of exact exchange is 1/ε∞. For S16, F1-2, F2-1, F2-2, F3-1, S218, S142, S113, S159, S184, S22, S23, S26 and S34 it was taken from another low structure's ε∞. Any other ordering takes its framework's.

The polymorphs in DFT, with the static energy of the lowest state calculated for each, in meV per atom above the lowest of all and then against the competing mixture:
F1: 0.0, +57.9
S23: +1.1, +58.9
F2: +1.3, +59.2
S26: +1.4, +59.3
S22: +1.7, +59.5
S16: +2.0, +59.8
F3: +2.2, +60.0
S34: +2.3, +60.1
S113: +10.0, +67.8
S159: +11.6, +69.4
S142: +12.2, +70.1
S218: +13.9, +71.8
Of the potential's leading polymorphs, S38 has no DFT result.
In static DFT Cs2KZn6H12Au3N6O30 lies 57.9 meV/atom above ZnH8N2O10, KNO3, Au2O3, ZnO, CsNO3 and Au, which are DFT's lowest mixture of the solids that the potential put in a mixture at any temperature. With the potential's free energies shifted by DFT, the lowest polymorph with DFT and its free energy above the products in meV per atom are F1 at +55.6 at 100 K, F1 at +54.1 at 300 K, F1 at +62.8 at 450 K, F1 at +109.8 at 600 K and F1 at +201.7 at 900 K. On that basis, at 100 K Cs2KZn6H12Au3N6O30 is unstable, and would split into Au, Au2O3, CsNO3, KNO3, ZnH8N2O10 and ZnO; at 300 K it is unstable, and would split into Au, CsNO3, KNO3, ZnH8N2O10, ZnO and O2 gas; at 450, 600 and 900 K it is unstable, and would split into Au, CsNO3, KNO3, ZnO, H2O gas, N2 gas and O2 gas.

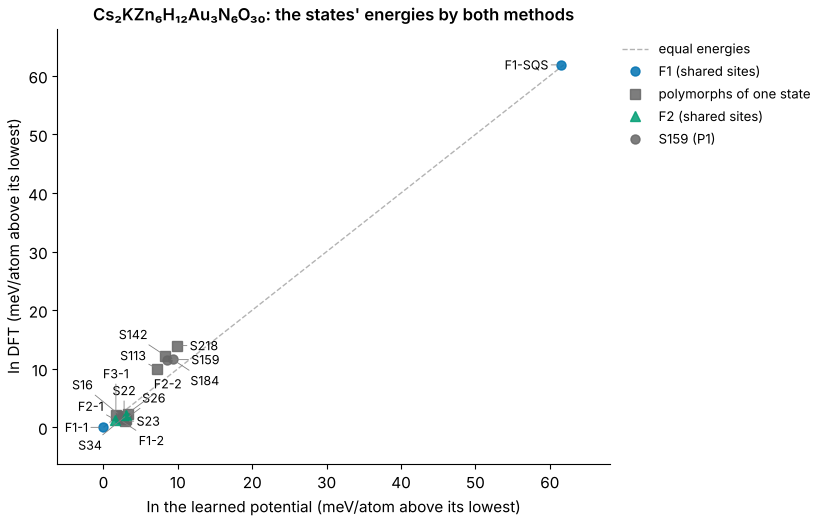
The static energies of the 16 states calculated in r²SCAN+rVV10 against the learned potential's, by polymorph. Both put F1-1 lowest. After a common shift the two differ by 1.9 meV/atom, as a root mean square.

## Each polymorph's properties

Each polymorph has its own properties, averaged over its own orderings and no others. An ordering's share is the potential's, for all the orderings that it stands for, times the Boltzmann factor of what DFT changes in the energy of its cell. Where one ordering's DFT energy is rough, its polymorph keeps the potential's shares, and DFT moves no weight. An error of 1 meV per atom in a large cell is several kT, so DFT's shares can fall on one ordering by chance, and the average under the potential's own shares follows in brackets. The spread is that over the orderings. The polymorphs' properties are for static structures, with no thermal expansion and no shift of the gap by vibrations.

Polymorph F1 at 100 K: F1-1 100%. That is 1.0 effective orderings, and DFT moved under 0.05% of the weight.
volume: 12.66 Å³/atom, spread 0.00 (12.66)
r²SCAN+rVV10 gap: 2.459 eV, spread 0.001 (2.459)
r²SCAN+rVV10 direct gap: 2.479 eV, spread 0.001 (2.479)
gap in the hybrid: 5.407 eV, spread 0.001 (5.407)
mean inverse hole mass: 0.17 per electron mass, spread 0.00 (0.17)
mean inverse electron mass: 0.06 per electron mass, spread 0.00 (0.06)
framework's ε∞: 2.74

Polymorph F1 at 200 K: F1-1 99%, F1-2 1.1%. That is 1.0 effective orderings, and DFT moved 1.1% of the weight.
volume: 12.66 Å³/atom, spread 0.02 (12.66)
r²SCAN+rVV10 gap: 2.458 eV, spread 0.010 (2.459)
r²SCAN+rVV10 direct gap: 2.478 eV, spread 0.010 (2.479)
gap in the hybrid: 5.406 eV, spread 0.009 (5.407)
mean inverse hole mass: 0.17 per electron mass, spread 0.00 (0.17)
mean inverse electron mass: 0.06 per electron mass, spread 0.00 (0.06)
framework's ε∞: 2.74

Polymorph F1 at 450 K: F1-1 84%, F1-2 16%. That is 1.4 effective orderings, and DFT moved 11% of the weight.
volume: 12.62 Å³/atom, spread 0.08 (12.65)
r²SCAN+rVV10 gap: 2.444 eV, spread 0.034 (2.454)
r²SCAN+rVV10 direct gap: 2.465 eV, spread 0.034 (2.474)
gap in the hybrid: 5.393 eV, spread 0.031 (5.402)
mean inverse hole mass: 0.17 per electron mass, spread 0.00 (0.17)
mean inverse electron mass: 0.06 per electron mass, spread 0.01 (0.06)
framework's ε∞: 2.74, over 84% of the weight

Polymorph F1 at 600 K: F1-1 74%, F1-2 26%. That is 1.6 effective orderings, and DFT moved 13% of the weight.
volume: 12.61 Å³/atom, spread 0.09 (12.63)
r²SCAN+rVV10 gap: 2.435 eV, spread 0.041 (2.447)
r²SCAN+rVV10 direct gap: 2.456 eV, spread 0.040 (2.468)
gap in the hybrid: 5.385 eV, spread 0.037 (5.396)
mean inverse hole mass: 0.17 per electron mass, spread 0.00 (0.17)
mean inverse electron mass: 0.06 per electron mass, spread 0.01 (0.06)
framework's ε∞: 2.74, over 74% of the weight

Polymorph F1 at 750 K: F1-1 67%, F1-2 33%. That is 1.8 effective orderings, and DFT moved 13% of the weight.
volume: 12.59 Å³/atom, spread 0.10 (12.62)
r²SCAN+rVV10 gap: 2.428 eV, spread 0.044 (2.441)
r²SCAN+rVV10 direct gap: 2.449 eV, spread 0.043 (2.462)
gap in the hybrid: 5.379 eV, spread 0.040 (5.391)
mean inverse hole mass: 0.17 per electron mass, spread 0.00 (0.17)
mean inverse electron mass: 0.05 per electron mass, spread 0.01 (0.06)
framework's ε∞: 2.74, over 67% of the weight

Polymorph F1 at 1050 K: F1-1 58%, F1-2 42%. That is 1.9 effective orderings, and DFT moved 12% of the weight.
volume: 12.57 Å³/atom, spread 0.10 (12.60)
r²SCAN+rVV10 gap: 2.420 eV, spread 0.046 (2.430)
r²SCAN+rVV10 direct gap: 2.441 eV, spread 0.045 (2.451)
gap in the hybrid: 5.371 eV, spread 0.042 (5.381)
mean inverse hole mass: 0.17 per electron mass, spread 0.01 (0.17)
mean inverse electron mass: 0.05 per electron mass, spread 0.01 (0.06)
framework's ε∞: 2.74, over 58% of the weight

Polymorph F1 at 1200 K: F1-1 55%, F1-2 45%. That is 2.0 effective orderings, and DFT moved 11% of the weight.
volume: 12.56 Å³/atom, spread 0.10 (12.59)
r²SCAN+rVV10 gap: 2.417 eV, spread 0.046 (2.427)
r²SCAN+rVV10 direct gap: 2.438 eV, spread 0.045 (2.448)
gap in the hybrid: 5.369 eV, spread 0.042 (5.378)
mean inverse hole mass: 0.17 per electron mass, spread 0.01 (0.17)
mean inverse electron mass: 0.05 per electron mass, spread 0.01 (0.05)
framework's ε∞: 2.74, over 55% of the weight

Polymorph F1 at 1500 K: F1-1 50%, F1-2 50%. That is 2.0 effective orderings, and DFT moved 8.8% of the weight.
volume: 12.55 Å³/atom, spread 0.10 (12.57)
r²SCAN+rVV10 gap: 2.413 eV, spread 0.047 (2.421)
r²SCAN+rVV10 direct gap: 2.434 eV, spread 0.045 (2.442)
gap in the hybrid: 5.365 eV, spread 0.042 (5.372)
mean inverse hole mass: 0.17 per electron mass, spread 0.01 (0.17)
mean inverse electron mass: 0.05 per electron mass, spread 0.01 (0.05)
framework's ε∞: 2.74, over 50% of the weight

Polymorph F1 at 1800 K: F1-2 53%, F1-1 47%. That is 2.0 effective orderings, and DFT moved 7.4% of the weight.
volume: 12.55 Å³/atom, spread 0.10 (12.56)
r²SCAN+rVV10 gap: 2.410 eV, spread 0.047 (2.417)
r²SCAN+rVV10 direct gap: 2.431 eV, spread 0.045 (2.438)
gap in the hybrid: 5.362 eV, spread 0.042 (5.369)
mean inverse hole mass: 0.17 per electron mass, spread 0.01 (0.17)
mean inverse electron mass: 0.05 per electron mass, spread 0.01 (0.05)
framework's ε∞: 2.74, over 47% of the weight

Polymorph S23, which is taken as one ordered structure:
volume: 12.56 Å³/atom
r²SCAN+rVV10 gap: 3.036 eV
r²SCAN+rVV10 direct gap: 3.043 eV
gap in the hybrid: 6.014 eV
mean inverse hole mass: 0.03 per electron mass
mean inverse electron mass: 0.15 per electron mass

Polymorph F2 at 100 K: F2-1 100%. That is 1.0 effective orderings, and DFT moved 0.4% of the weight.
volume: 12.46 Å³/atom, spread 0.01 (12.46)
r²SCAN+rVV10 gap: 3.004 eV, spread 0.003 (3.003)
r²SCAN+rVV10 direct gap: 3.004 eV, spread 0.005 (3.004)
gap in the hybrid: 6.026 eV, spread 0.003 (6.026)
mean inverse hole mass: 0.08 per electron mass, spread 0.00 (0.08)
mean inverse electron mass: 0.10 per electron mass, spread 0.00 (0.10)

Polymorph F2 at 200 K: F2-1 92%, F2-2 8.3%. That is 1.2 effective orderings, and DFT moved 7.2% of the weight.
volume: 12.45 Å³/atom, spread 0.02 (12.46)
r²SCAN+rVV10 gap: 3.007 eV, spread 0.013 (3.004)
r²SCAN+rVV10 direct gap: 3.010 eV, spread 0.019 (3.005)
gap in the hybrid: 6.029 eV, spread 0.012 (6.026)
mean inverse hole mass: 0.08 per electron mass, spread 0.01 (0.08)
mean inverse electron mass: 0.10 per electron mass, spread 0.01 (0.10)

Polymorph F2 at 300 K: F2-1 80%, F2-2 20%. That is 1.5 effective orderings, and DFT moved 14% of the weight.
volume: 12.45 Å³/atom, spread 0.03 (12.46)
r²SCAN+rVV10 gap: 3.013 eV, spread 0.019 (3.006)
r²SCAN+rVV10 direct gap: 3.018 eV, spread 0.028 (3.008)
gap in the hybrid: 6.034 eV, spread 0.017 (6.028)
mean inverse hole mass: 0.08 per electron mass, spread 0.01 (0.08)
mean inverse electron mass: 0.09 per electron mass, spread 0.01 (0.10)

Polymorph F2 at 450 K: F2-1 67%, F2-2 33%. That is 1.8 effective orderings, and DFT moved 17% of the weight.
volume: 12.43 Å³/atom, spread 0.04 (12.45)
r²SCAN+rVV10 gap: 3.019 eV, spread 0.022 (3.011)
r²SCAN+rVV10 direct gap: 3.027 eV, spread 0.033 (3.015)
gap in the hybrid: 6.040 eV, spread 0.020 (6.033)
mean inverse hole mass: 0.09 per electron mass, spread 0.01 (0.08)
mean inverse electron mass: 0.09 per electron mass, spread 0.01 (0.09)

Polymorph F2 at 600 K: F2-1 59%, F2-2 41%. That is 1.9 effective orderings, and DFT moved 15% of the weight.
volume: 12.43 Å³/atom, spread 0.04 (12.44)
r²SCAN+rVV10 gap: 3.023 eV, spread 0.023 (3.016)
r²SCAN+rVV10 direct gap: 3.033 eV, spread 0.034 (3.022)
gap in the hybrid: 6.043 eV, spread 0.021 (6.037)
mean inverse hole mass: 0.09 per electron mass, spread 0.01 (0.08)
mean inverse electron mass: 0.09 per electron mass, spread 0.01 (0.09)

Polymorph F2 at 750 K: F2-1 53%, F2-2 47%. That is 2.0 effective orderings, and DFT moved 13% of the weight.
volume: 12.42 Å³/atom, spread 0.04 (12.43)
r²SCAN+rVV10 gap: 3.025 eV, spread 0.024 (3.019)
r²SCAN+rVV10 direct gap: 3.036 eV, spread 0.035 (3.027)
gap in the hybrid: 6.046 eV, spread 0.021 (6.040)
mean inverse hole mass: 0.09 per electron mass, spread 0.01 (0.09)
mean inverse electron mass: 0.09 per electron mass, spread 0.01 (0.09)

Polymorph F2 at 900 K: F2-1 50%, F2-2 50%. That is 2.0 effective orderings, and DFT moved 11% of the weight.
volume: 12.42 Å³/atom, spread 0.04 (12.43)
r²SCAN+rVV10 gap: 3.027 eV, spread 0.024 (3.022)
r²SCAN+rVV10 direct gap: 3.038 eV, spread 0.035 (3.031)
gap in the hybrid: 6.047 eV, spread 0.021 (6.042)
mean inverse hole mass: 0.09 per electron mass, spread 0.01 (0.09)
mean inverse electron mass: 0.09 per electron mass, spread 0.01 (0.09)

Polymorph F2 at 1050 K: F2-2 52%, F2-1 48%. That is 2.0 effective orderings, and DFT moved 10% of the weight.
volume: 12.42 Å³/atom, spread 0.04 (12.43)
r²SCAN+rVV10 gap: 3.028 eV, spread 0.024 (3.024)
r²SCAN+rVV10 direct gap: 3.040 eV, spread 0.035 (3.033)
gap in the hybrid: 6.048 eV, spread 0.021 (6.044)
mean inverse hole mass: 0.09 per electron mass, spread 0.01 (0.09)
mean inverse electron mass: 0.09 per electron mass, spread 0.01 (0.09)

Polymorph F2 at 1200 K: F2-2 54%, F2-1 46%. That is 2.0 effective orderings, and DFT moved 8.6% of the weight.
volume: 12.42 Å³/atom, spread 0.04 (12.42)
r²SCAN+rVV10 gap: 3.029 eV, spread 0.024 (3.025)
r²SCAN+rVV10 direct gap: 3.041 eV, spread 0.035 (3.035)
gap in the hybrid: 6.049 eV, spread 0.021 (6.045)
mean inverse hole mass: 0.09 per electron mass, spread 0.01 (0.09)
mean inverse electron mass: 0.09 per electron mass, spread 0.01 (0.09)

Polymorph F2 at 1500 K: F2-2 57%, F2-1 43%. That is 2.0 effective orderings, and DFT moved 6.9% of the weight.
volume: 12.42 Å³/atom, spread 0.04 (12.42)
r²SCAN+rVV10 gap: 3.030 eV, spread 0.023 (3.027)
r²SCAN+rVV10 direct gap: 3.043 eV, spread 0.034 (3.038)
gap in the hybrid: 6.050 eV, spread 0.021 (6.047)
mean inverse hole mass: 0.09 per electron mass, spread 0.01 (0.09)
mean inverse electron mass: 0.09 per electron mass, spread 0.01 (0.09)

Polymorph F2 at 1800 K: F2-2 59%, F2-1 41%. That is 1.9 effective orderings, and DFT moved 5.7% of the weight.
volume: 12.41 Å³/atom, spread 0.04 (12.42)
r²SCAN+rVV10 gap: 3.031 eV, spread 0.023 (3.028)
r²SCAN+rVV10 direct gap: 3.044 eV, spread 0.034 (3.041)
gap in the hybrid: 6.051 eV, spread 0.021 (6.048)
mean inverse hole mass: 0.09 per electron mass, spread 0.01 (0.09)
mean inverse electron mass: 0.09 per electron mass, spread 0.01 (0.09)

Polymorph S26, which is taken as one ordered structure:
volume: 12.52 Å³/atom
r²SCAN+rVV10 gap: 3.287 eV
r²SCAN+rVV10 direct gap: 3.287 eV
gap in the hybrid: 6.296 eV
mean inverse hole mass: 0.03 per electron mass
mean inverse electron mass: 0.18 per electron mass

Polymorph S22, which is taken as one ordered structure:
volume: 12.40 Å³/atom
r²SCAN+rVV10 gap: 2.184 eV
r²SCAN+rVV10 direct gap: 2.200 eV
gap in the hybrid: 5.216 eV
mean inverse hole mass: 0.17 per electron mass
mean inverse electron mass: 0.09 per electron mass

Polymorph S16, which is taken as one ordered structure:
volume: 12.39 Å³/atom
r²SCAN+rVV10 gap: 2.779 eV
r²SCAN+rVV10 direct gap: 2.779 eV
gap in the hybrid: 5.868 eV
mean inverse hole mass: 0.20 per electron mass
mean inverse electron mass: 0.06 per electron mass

Polymorph F3, from its one ordering with a weight in DFT, F3-1:
volume: 12.58 Å³/atom
r²SCAN+rVV10 gap: 2.804 eV
r²SCAN+rVV10 direct gap: 2.820 eV
gap in the hybrid: 5.824 eV
mean inverse hole mass: 0.14 per electron mass
mean inverse electron mass: 0.08 per electron mass

Polymorph S34, which is taken as one ordered structure:
volume: 12.53 Å³/atom
r²SCAN+rVV10 gap: 3.238 eV
r²SCAN+rVV10 direct gap: 3.262 eV
gap in the hybrid: 6.285 eV
mean inverse hole mass: 0.06 per electron mass
mean inverse electron mass: 0.11 per electron mass

Polymorph S113, which is taken as one ordered structure:
volume: 12.92 Å³/atom
r²SCAN+rVV10 gap: 2.620 eV
r²SCAN+rVV10 direct gap: 2.701 eV
gap in the hybrid: 5.554 eV
mean inverse hole mass: 0.22 per electron mass
mean inverse electron mass: 0.51 per electron mass

Polymorph S159, which is taken as one ordered structure, from its state S184:
volume: 13.13 Å³/atom
r²SCAN+rVV10 gap: 2.647 eV
r²SCAN+rVV10 direct gap: 2.689 eV
gap in the hybrid: 5.608 eV
mean inverse hole mass: 0.19 per electron mass
mean inverse electron mass: 0.43 per electron mass

Polymorph S142, which is taken as one ordered structure:
volume: 13.27 Å³/atom
r²SCAN+rVV10 gap: 2.821 eV
r²SCAN+rVV10 direct gap: 2.821 eV
gap in the hybrid: 5.802 eV
mean inverse hole mass: 0.40 per electron mass
mean inverse electron mass: 0.28 per electron mass

Polymorph S218, which is taken as one ordered structure:
volume: 13.31 Å³/atom
r²SCAN+rVV10 gap: 3.188 eV
r²SCAN+rVV10 direct gap: 3.191 eV
gap in the hybrid: 6.093 eV
mean inverse hole mass: 0.16 per electron mass
mean inverse electron mass: 0.72 per electron mass

The average r²SCAN+rVV10 gap of polymorph F1 at 300 K, as each ordering's share times its value:
F1-1: 0.9420 × 2.459 = 2.3163
F1-2: 0.0580 × 2.365 = 0.1371
The sum is 2.4534 over shares of 1.0000, which gives 2.453 eV.

The average r²SCAN+rVV10 gap of polymorph F1 at 900 K, as each ordering's share times its value:
F1-1: 0.6191 × 2.459 = 1.5223
F1-2: 0.3809 × 2.365 = 0.9010
The sum is 2.4233 over shares of 1.0000, which gives 2.423 eV.

The average r²SCAN+rVV10 gap of polymorph F2 at 300 K, as each ordering's share times its value:
F2-1: 0.7987 × 3.003 = 2.3988
F2-2: 0.2013 × 3.051 = 0.6141
The sum is 3.0129 over shares of 1.0000, which gives 3.013 eV.

The average r²SCAN+rVV10 gap of polymorph F2 at 900 K, as each ordering's share times its value:
F2-1: 0.5001 × 3.003 = 1.5020
F2-2: 0.4999 × 3.051 = 1.5250
The sum is 3.0270 over shares of 1.0000, which gives 3.027 eV.

The mean density of states of polymorph F1 at 300 K, per eV and atom, every 0.2 eV from -8 eV, with each ordering's valence top or Fermi level at 0:
0.22 0.33 0.39 0.39 0.59 0.54 0.48 0.41 0.43 0.46 0.42 0.58 0.51 0.58 0.79 0.67 0.40 0.32 0.33 0.30 0.31 0.35 0.40 0.50 0.70 0.98 1.03 0.98 0.93 0.59 0.51 0.53 0.47 0.48 0.57 0.36 0.32 0.16 0.10 0.06 0.11 0.01 0.00 0.00 0.00 0.00 0.00 0.00 0.00 0.00 0.00 0.00 0.11 0.10 0.12 0.22 0.39 0.12 0.09 0.08 0.07 0.07 0.10 0.13 0.09 0.09 0.07 0.10 0.17 0.15 0.14 0.15 0.22 0.25 0.29 0.26 0.32 0.32 0.36 0.33 0.30 0.30 0.30 0.34 0.37 0.37 0.38 0.38 0.38 0.39 0.39 0.41 0.36 0.37 0.33 0.34

The mean density of states of polymorph F1 at 900 K, per eV and atom, every 0.2 eV from -8 eV, with each ordering's valence top or Fermi level at 0:
0.23 0.34 0.38 0.39 0.54 0.52 0.52 0.44 0.46 0.44 0.45 0.57 0.50 0.61 0.79 0.64 0.40 0.31 0.33 0.30 0.32 0.35 0.41 0.51 0.71 0.98 1.00 1.00 0.93 0.57 0.54 0.53 0.47 0.47 0.54 0.38 0.32 0.15 0.09 0.06 0.11 0.01 0.00 0.00 0.00 0.00 0.00 0.00 0.00 0.00 0.00 0.01 0.12 0.08 0.13 0.25 0.37 0.13 0.08 0.07 0.08 0.07 0.11 0.12 0.09 0.09 0.07 0.11 0.16 0.14 0.15 0.16 0.22 0.24 0.26 0.25 0.31 0.32 0.34 0.33 0.31 0.32 0.31 0.36 0.35 0.37 0.39 0.39 0.39 0.39 0.38 0.39 0.37 0.38 0.32 0.33

The mean density of states of polymorph F2 at 300 K, per eV and atom, every 0.2 eV from -8 eV, with each ordering's valence top or Fermi level at 0:
0.37 0.43 0.29 0.23 0.10 0.33 0.46 0.60 0.63 0.45 0.40 0.46 0.41 0.39 0.52 0.59 0.68 0.73 0.72 0.47 0.28 0.30 0.42 0.42 0.39 0.57 0.73 0.93 0.97 0.83 0.76 0.61 0.65 0.64 0.62 0.47 0.38 0.49 0.43 0.07 0.13 0.01 0.00 0.00 0.00 0.00 0.00 0.00 0.00 0.00 0.00 0.00 0.00 0.00 0.01 0.15 0.23 0.31 0.28 0.13 0.06 0.03 0.14 0.11 0.06 0.08 0.10 0.13 0.14 0.08 0.16 0.14 0.18 0.17 0.16 0.19 0.20 0.27 0.31 0.33 0.29 0.31 0.34 0.31 0.33 0.34 0.35 0.37 0.35 0.35 0.39 0.43 0.41 0.36 0.37 0.40 0.36 0.33

The mean density of states of polymorph F2 at 900 K, per eV and atom, every 0.2 eV from -8 eV, with each ordering's valence top or Fermi level at 0:
0.39 0.37 0.24 0.23 0.11 0.31 0.49 0.66 0.60 0.41 0.36 0.47 0.41 0.38 0.50 0.61 0.67 0.73 0.73 0.49 0.29 0.30 0.42 0.42 0.39 0.59 0.76 0.94 0.98 0.81 0.72 0.63 0.65 0.64 0.61 0.49 0.42 0.45 0.40 0.08 0.12 0.01 0.00 0.00 0.00 0.00 0.00 0.00 0.00 0.00 0.00 0.00 0.00 0.00 0.01 0.15 0.28 0.29 0.24 0.12 0.06 0.04 0.14 0.10 0.06 0.09 0.10 0.12 0.14 0.08 0.16 0.15 0.17 0.17 0.16 0.20 0.21 0.28 0.32 0.32 0.29 0.30 0.33 0.30 0.33 0.35 0.36 0.37 0.34 0.35 0.38 0.43 0.41 0.37 0.37 0.41 0.36 0.32

The mean density of states of polymorph F3 at 300 K, per eV and atom, every 0.2 eV from -8 eV, with each ordering's valence top or Fermi level at 0:
0.27 0.10 0.30 0.19 0.35 0.49 0.69 0.67 0.23 0.27 0.36 0.49 0.47 0.43 0.48 0.63 0.67 0.70 0.60 0.35 0.34 0.36 0.36 0.46 0.57 0.90 1.07 0.99 0.81 0.58 0.43 0.65 0.69 0.57 0.71 0.54 0.50 0.30 0.09 0.04 0.12 0.01 0.00 0.00 0.00 0.00 0.00 0.00 0.00 0.00 0.00 0.00 0.00 0.01 0.13 0.21 0.48 0.17 0.06 0.06 0.04 0.09 0.13 0.08 0.08 0.07 0.13 0.14 0.12 0.13 0.14 0.17 0.15 0.17 0.17 0.21 0.27 0.32 0.33 0.29 0.34 0.34 0.32 0.32 0.36 0.38 0.35 0.39 0.39 0.41 0.37 0.36 0.36 0.37 0.38 0.37 0.35

The mean density of states of polymorph F3 at 900 K, per eV and atom, every 0.2 eV from -8 eV, with each ordering's valence top or Fermi level at 0:
0.27 0.10 0.30 0.19 0.35 0.49 0.69 0.67 0.23 0.27 0.36 0.49 0.47 0.43 0.48 0.63 0.67 0.70 0.60 0.35 0.34 0.36 0.36 0.46 0.57 0.90 1.07 0.99 0.81 0.58 0.43 0.65 0.69 0.57 0.71 0.54 0.50 0.30 0.09 0.04 0.12 0.01 0.00 0.00 0.00 0.00 0.00 0.00 0.00 0.00 0.00 0.00 0.00 0.01 0.13 0.21 0.48 0.17 0.06 0.06 0.04 0.09 0.13 0.08 0.08 0.07 0.13 0.14 0.12 0.13 0.14 0.17 0.15 0.17 0.17 0.21 0.27 0.32 0.33 0.29 0.34 0.34 0.32 0.32 0.36 0.38 0.35 0.39 0.39 0.41 0.37 0.36 0.36 0.37 0.38 0.37 0.35

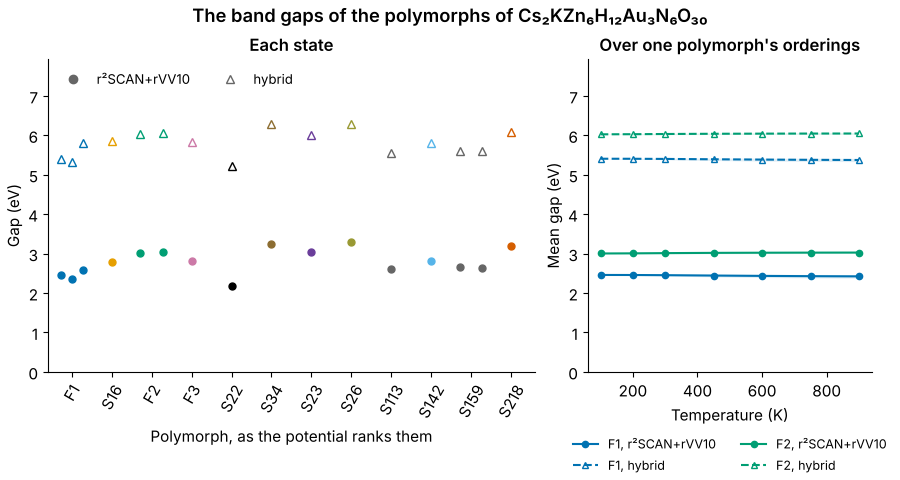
Left, the gaps of each polymorph's states that have DFT, with the hybrid's as triangles; in r²SCAN+rVV10 F1 has 2.37 to 2.59 eV, counting the cell that began quasirandom. Right, each polymorph with shared sites averaged over its own static orderings alone, with their spread shaded. In r²SCAN+rVV10 F1 has 2.45 eV at 300 K and 2.42 at 900 K; F2 has 3.01 eV at 300 K and 3.03 at 900 K.

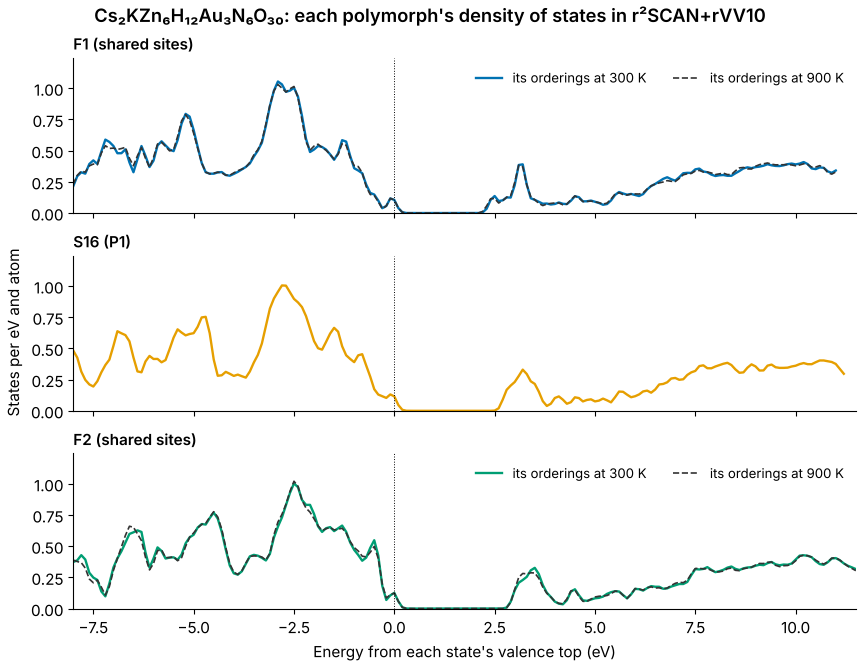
The density of states of F1, S16 and F2, the lowest 3 polymorphs in the potential at 300 K that have DFT. F1 and F2 are each averaged over its own static orderings, as weighted at 300 and 900 K. Each state's valence top is put at 0, and each is smeared by 0.1 eV.
